# Charges and bonding: HfMo3F22, polymorph S2

The nominal charges in HfMo3F22 are Hf +4, Mo +6 and F -1.

It is one ordered structure, in space group P-1.

Bader's analysis divides space at the surfaces across which the electron density has no gradient, so that each nucleus has a basin. The basins were found in the density of all electrons, rebuilt from the projector-augmented waves, with the weights of Yu and Trinkle in critic2. The smooth valence density was then added up in them, since a grid can't resolve the cusps at the nuclei.

The cell has 52 atoms, and these vectors in Å, which fix the axes x, y and z and all fractional coordinates: a₁ = (5.0084, -0.0030, -0.0099); a₂ = (-0.0155, 12.1814, 0.0102); a₃ = (-0.0670, -4.5340, 11.5421). The density is that of r²SCAN+rVV10 in VASP at 600 eV, on a 4×2×2 mesh of k-points, and is tabulated on a grid of 72×180×180 points.

```
       N       E                     dE             d eps       ncg     rms          rms(c)
DAV:   1    -0.531951348748E+03   -0.53195E+03   -0.92694E+00  8320   0.172E+01    0.472E+01
DAV:   2    -0.531445160101E+03    0.50619E+00   -0.15517E+00  9912   0.103E+01    0.342E+01
DAV:   3    -0.532241653393E+03   -0.79649E+00   -0.20079E+00  9168   0.112E+01    0.632E+00
DAV:   4    -0.531336004363E+03    0.90565E+00   -0.96773E-01  9048   0.824E+00    0.285E+00
DAV:   5    -0.531363639959E+03   -0.27636E-01   -0.13752E-01  9216   0.150E+00    0.106E+00
DAV:   6    -0.531363725221E+03   -0.85262E-04   -0.34998E-03  9656   0.365E-01    0.108E+00
DAV:   7    -0.531363704357E+03    0.20864E-04   -0.13542E-04  7928   0.494E-02    0.608E-01
DAV:   8    -0.531363314720E+03    0.38964E-03   -0.96976E-04  9744   0.213E-01    0.278E-01
DAV:   9    -0.531363287264E+03    0.27456E-04   -0.61022E-05  4872   0.428E-02    0.186E-01
DAV:  10    -0.531363279560E+03    0.77041E-05   -0.11636E-05  3696   0.285E-02
   1 F= -.53136328E+03 E0= -.53136328E+03  d E =-.324826E-17
```

This is critic2's table, with the atoms in order of atomic number. Volumes are in bohr³, each of 0.14818 Å³. The last column has the valence electrons in each basin, and the columns cp, ncp and mult, which label the sites, aren't used. Nor are Pop and Lap, the sums of the whole density and its Laplacian, which the cusps spoil.

```
* Integrated atomic properties
# Integrable properties 1 to 4
# Id   cp   ncp   Name  Z   mult     Volume            Pop             Lap          electrons
  1    1    1      F    9   --   9.68857416E+01  9.54221308E+00 -3.64679013E-02  7.53707238E+00
  2    2    2      F    9   --   9.78442997E+01  9.53291626E+00 -4.34485131E+00  7.53504712E+00
  3    3    3      F    9   --   9.51894795E+01  9.51104976E+00 -2.72166725E+00  7.52925412E+00
  4    4    4      F    9   --   9.56468831E+01  9.50823344E+00  3.54046559E+00  7.53075305E+00
  5    5    5      F    9   --   9.86975635E+01  9.52069113E+00 -2.82537890E+00  7.53680259E+00
  6    6    6      F    9   --   9.82429385E+01  9.57743092E+00  3.21889584E-01  7.53279731E+00
  7    7    7      F    9   --   1.03349476E+02  9.88388217E+00  2.37774705E+00  7.66002412E+00
  8    8    8      F    9   --   9.58594271E+01  9.47285440E+00  7.45792009E-01  7.53034868E+00
  9    9    9      F    9   --   9.74650377E+01  9.46116296E+00  8.45489297E+00  7.53841951E+00
  10   10   10     F    9   --   1.03553992E+02  9.74635453E+00  9.97014155E-04  7.66030134E+00
  11   11   11     F    9   --   1.03497487E+02  9.63850211E+00  1.12442792E+00  7.66029782E+00
  12   12   12     F    9   --   9.40860296E+01  9.76575661E+00  1.22823930E-01  7.72667144E+00
  13   13   13     F    9   --   1.03403105E+02  9.64882123E+00  1.13284134E+00  7.66004763E+00
  14   14   14     F    9   --   9.90315214E+01  9.52825956E+00 -1.97503910E+00  7.53975386E+00
  15   15   15     F    9   --   9.62482957E+01  9.53605266E+00  1.79489914E-01  7.54985102E+00
  16   16   16     F    9   --   9.91795271E+01  9.51138654E+00 -4.65844819E-02  7.53958610E+00
  17   17   17     F    9   --   9.73177234E+01  9.52463780E+00  5.82617201E-01  7.54025792E+00
  18   18   18     F    9   --   9.73716912E+01  9.47383264E+00 -2.81332176E-01  7.54150314E+00
  19   19   19     F    9   --   9.65596296E+01  9.60817683E+00 -3.98238700E-01  7.55078636E+00
  20   20   20     F    9   --   9.51987193E+01  9.57377463E+00 -1.41612022E+00  7.52929527E+00
  21   21   21     F    9   --   9.74672043E+01  9.51192853E+00  2.34905111E+00  7.53826414E+00
  22   22   22     F    9   --   9.73968639E+01  9.53879728E+00  8.75561442E-01  7.53440955E+00
  23   23   23     F    9   --   9.58343508E+01  9.45915916E+00 -7.48982403E-01  7.53034150E+00
  24   24   24     F    9   --   9.71545024E+01  9.49388399E+00  3.93189410E-01  7.53267092E+00
  25   25   25     F    9   --   9.55983656E+01  9.56714119E+00  2.71129757E+00  7.53083998E+00
  26   26   26     F    9   --   9.40239177E+01  9.70474559E+00  7.72460259E-01  7.72641002E+00
  27   27   27     F    9   --   9.82404218E+01  9.48409872E+00  1.65753498E+00  7.53276904E+00
  28   28   28     F    9   --   9.71608805E+01  9.50444766E+00 -8.16331234E-01  7.53258499E+00
  29   29   29     F    9   --   9.91882284E+01  9.46142480E+00  1.26187675E+00  7.53951885E+00
  30   30   30     F    9   --   9.73881099E+01  9.53098203E+00  1.93836514E+00  7.54156150E+00
  31   31   31     F    9   --   9.65925117E+01  9.54178287E+00  4.49328917E-01  7.55096142E+00
  32   32   32     F    9   --   9.62891733E+01  9.53480785E+00  4.27144723E-01  7.54985195E+00
  33   33   33     F    9   --   9.86026687E+01  9.55284131E+00 -4.01349216E+00  7.53675501E+00
  34   34   34     F    9   --   9.73693183E+01  9.54588208E+00 -3.39836484E+00  7.53445159E+00
  35   35   35     F    9   --   9.55779862E+01  9.51659905E+00  1.73304053E-01  7.53247739E+00
  36   36   36     F    9   --   9.90309742E+01  9.46378125E+00 -2.17143061E-01  7.53972200E+00
  37   37   37     F    9   --   9.73089439E+01  9.47912736E+00  7.80706766E-01  7.54025729E+00
  38   38   38     F    9   --   9.78499159E+01  9.46899925E+00 -2.81484809E+00  7.53696468E+00
  39   39   39     F    9   --   9.78394614E+01  9.50344898E+00 -6.33352219E-01  7.53499842E+00
  40   40   40     F    9   --   9.78602678E+01  9.46028364E+00 -1.85487683E+00  7.53708879E+00
  41   41   41     F    9   --   9.55216290E+01  9.59905932E+00  1.53327508E-01  7.53247312E+00
  42   42   42     F    9   --   9.68603712E+01  9.52691472E+00 -2.23581036E-01  7.53716389E+00
  43   43   43     F    9   --   9.40513877E+01  9.73684753E+00 -1.37932541E-01  7.72663119E+00
  44   44   44     F    9   --   9.39852546E+01  9.67867295E+00 -5.69096894E-01  7.72641520E+00
  45   45   45     Mo   42  --   5.39890116E+01  4.40098344E+01 -1.50116287E-01  1.07823617E+01
  46   46   46     Mo   42  --   5.39834051E+01  3.76052963E+01  3.12127339E-02  1.07821051E+01
  47   47   47     Mo   42  --   5.39880083E+01  5.49301837E+01 -2.86990128E+00  1.07823278E+01
  48   48   48     Mo   42  --   5.39842287E+01  4.01417443E+01 -2.69793172E-01  1.07820991E+01
  49   49   49     Mo   42  --   5.39970233E+01  3.74323452E+01  4.02085673E-01  1.07824769E+01
  50   50   50     Mo   42  --   5.39928882E+01  3.74645942E+01  1.47601552E-01  1.07824465E+01
  51   51   51     Hf   72  --   7.03963073E+01  6.82528632E+01  2.44485398E-01  9.21088880E+00
  52   52   52     Hf   72  --   7.03859073E+01  6.81342128E+01 -5.89026424E-01  9.21084461E+00
------------------------------------------------------------------------------------------------
  Sum                            4.75353806E+03  8.08402720E+02  1.76225701E-12  4.16000004E+02
```

critic2 took 9.2 s, reading the grids included, with 16 threads (AMD EPYC).

The basins hold 416.000 of the cell's 416 valence electrons, and fill 704.40 of its 704.40 Å³. An atom's charge is the valence count that the calculation gives it, less the electrons N in its basin. Its radius is that of a sphere of the basin's volume.

Atoms count as one site here only if symmetry matches them within 0.01 Å. That gives more sites than the space group has, so a label here need not name the same atoms as in this polymorph's spectra.

| Site | Atoms | Fractional position | Valence | N | Charge (e) | Volume (Å³) | Radius (Å) |
| --- | --- | --- | --- | --- | --- | --- | --- |
| Hf1 | 1 | 0.319 0.087 0.968 | 12 | 9.211 | +2.789 | 10.43 | 1.36 |
| Hf2 | 1 | 0.820 0.938 0.042 | 12 | 9.211 | +2.789 | 10.43 | 1.36 |
| Mo1 | 1 | 0.819 0.876 0.572 | 14 | 10.782 | +3.218 | 8.00 | 1.24 |
| Mo2 | 1 | 0.820 0.335 0.843 | 14 | 10.782 | +3.218 | 8.00 | 1.24 |
| Mo3 | 1 | 0.320 0.149 0.438 | 14 | 10.782 | +3.218 | 8.00 | 1.24 |
| Mo4 | 1 | 0.319 0.690 0.166 | 14 | 10.782 | +3.218 | 8.00 | 1.24 |
| Mo5 | 1 | 0.320 0.604 0.707 | 14 | 10.783 | +3.217 | 8.00 | 1.24 |
| Mo6 | 1 | 0.819 0.422 0.303 | 14 | 10.782 | +3.218 | 8.00 | 1.24 |
| F1 | 1 | 0.474 0.458 0.662 | 7 | 7.537 | -0.537 | 14.36 | 1.51 |
| F2 | 1 | 0.123 0.484 0.386 | 7 | 7.535 | -0.535 | 14.50 | 1.51 |
| F3 | 1 | 0.019 0.626 0.082 | 7 | 7.529 | -0.529 | 14.11 | 1.50 |
| F4 | 1 | 0.460 0.001 0.398 | 7 | 7.531 | -0.531 | 14.17 | 1.50 |
| F5 | 1 | 0.968 0.893 0.444 | 7 | 7.537 | -0.537 | 14.63 | 1.52 |
| F6 | 1 | 0.676 0.483 0.889 | 7 | 7.533 | -0.533 | 14.56 | 1.51 |
| F7 | 1 | 0.985 0.790 0.978 | 7 | 7.660 | -0.660 | 15.31 | 1.54 |
| F8 | 1 | 0.620 0.751 0.252 | 7 | 7.530 | -0.530 | 14.20 | 1.50 |
| F9 | 1 | 0.175 0.297 0.481 | 7 | 7.538 | -0.538 | 14.44 | 1.51 |
| F10 | 1 | 0.657 0.939 0.178 | 7 | 7.660 | -0.660 | 15.35 | 1.54 |
| F11 | 1 | 0.483 0.086 0.831 | 7 | 7.660 | -0.660 | 15.34 | 1.54 |
| F12 | 1 | 0.149 0.038 0.106 | 7 | 7.727 | -0.727 | 13.94 | 1.49 |
| F13 | 1 | 0.154 0.236 0.031 | 7 | 7.660 | -0.660 | 15.32 | 1.54 |
| F14 | 1 | 0.520 0.356 0.217 | 7 | 7.540 | -0.540 | 14.68 | 1.52 |
| F15 | 1 | 0.970 0.188 0.803 | 7 | 7.550 | -0.550 | 14.26 | 1.50 |
| F16 | 1 | 0.120 0.939 0.657 | 7 | 7.540 | -0.540 | 14.70 | 1.52 |
| F17 | 1 | 0.171 0.751 0.752 | 7 | 7.540 | -0.540 | 14.42 | 1.51 |
| F18 | 1 | 0.673 0.858 0.699 | 7 | 7.542 | -0.542 | 14.43 | 1.51 |
| F19 | 1 | 0.667 0.313 0.968 | 7 | 7.551 | -0.551 | 14.31 | 1.51 |
| F20 | 1 | 0.121 0.399 0.927 | 7 | 7.529 | -0.529 | 14.11 | 1.50 |
| F21 | 1 | 0.965 0.729 0.528 | 7 | 7.538 | -0.538 | 14.44 | 1.51 |
| F22 | 1 | 0.514 0.814 0.490 | 7 | 7.534 | -0.534 | 14.43 | 1.51 |
| F23 | 1 | 0.520 0.275 0.757 | 7 | 7.530 | -0.530 | 14.20 | 1.50 |
| F24 | 1 | 0.968 0.352 0.716 | 7 | 7.533 | -0.533 | 14.40 | 1.51 |
| F25 | 1 | 0.679 0.024 0.612 | 7 | 7.531 | -0.531 | 14.17 | 1.50 |
| F26 | 1 | 0.649 0.111 0.069 | 7 | 7.726 | -0.726 | 13.93 | 1.49 |
| F27 | 1 | 0.463 0.543 0.120 | 7 | 7.533 | -0.533 | 14.56 | 1.51 |
| F28 | 1 | 0.171 0.674 0.294 | 7 | 7.533 | -0.533 | 14.40 | 1.51 |
| F29 | 1 | 0.020 0.087 0.353 | 7 | 7.540 | -0.540 | 14.70 | 1.52 |
| F30 | 1 | 0.467 0.168 0.311 | 7 | 7.542 | -0.542 | 14.43 | 1.51 |
| F31 | 1 | 0.473 0.713 0.042 | 7 | 7.551 | -0.551 | 14.31 | 1.51 |
| F32 | 1 | 0.170 0.837 0.207 | 7 | 7.550 | -0.550 | 14.27 | 1.50 |
| F33 | 1 | 0.172 0.133 0.566 | 7 | 7.537 | -0.537 | 14.61 | 1.52 |
| F34 | 1 | 0.625 0.212 0.520 | 7 | 7.535 | -0.535 | 14.43 | 1.51 |
| F35 | 1 | 0.178 0.579 0.832 | 7 | 7.532 | -0.532 | 14.16 | 1.50 |
| F36 | 1 | 0.619 0.670 0.793 | 7 | 7.540 | -0.540 | 14.67 | 1.52 |
| F37 | 1 | 0.968 0.275 0.258 | 7 | 7.540 | -0.540 | 14.42 | 1.51 |
| F38 | 1 | 0.674 0.402 0.430 | 7 | 7.537 | -0.537 | 14.50 | 1.51 |
| F39 | 1 | 0.018 0.541 0.623 | 7 | 7.535 | -0.535 | 14.50 | 1.51 |
| F40 | 1 | 0.466 0.624 0.580 | 7 | 7.537 | -0.537 | 14.50 | 1.51 |
| F41 | 1 | 0.960 0.446 0.177 | 7 | 7.532 | -0.532 | 14.15 | 1.50 |
| F42 | 1 | 0.666 0.568 0.348 | 7 | 7.537 | -0.537 | 14.35 | 1.51 |
| F43 | 1 | 0.990 0.988 0.904 | 7 | 7.727 | -0.727 | 13.94 | 1.49 |
| F44 | 1 | 0.490 0.914 0.941 | 7 | 7.726 | -0.726 | 13.93 | 1.49 |

For an error bar the charges were found again in r²SCAN with lighter settings: 500 eV, a 2×1×1 mesh, a grid of 60×144×150 points and no rVV10.

```
* Integrated atomic properties
# Integrable properties 1 to 4
# Id   cp   ncp   Name  Z   mult     Volume            Pop             Lap          electrons
  1    1    1      F    9   --   9.66744811E+01  9.46282031E+00  3.00032339E+00  7.53455731E+00
  2    2    2      F    9   --   9.80241514E+01  9.51437705E+00  1.38576580E+00  7.53433078E+00
  3    3    3      F    9   --   9.52734202E+01  9.58657452E+00 -8.32952247E+00  7.52830332E+00
  4    4    4      F    9   --   9.53546712E+01  9.40615504E+00  2.85063037E-01  7.52796314E+00
  5    5    5      F    9   --   9.86513301E+01  9.48761334E+00 -2.30845717E+00  7.53538441E+00
  6    6    6      F    9   --   9.80829585E+01  9.37963964E+00 -2.08589810E+00  7.53032080E+00
  7    7    7      F    9   --   1.03147766E+02  9.77654169E+00  9.73900005E+00  7.65859397E+00
  8    8    8      F    9   --   9.60153641E+01  9.75570022E+00 -5.32267652E-01  7.52957131E+00
  9    9    9      F    9   --   9.72448556E+01  9.42850817E+00 -1.65664820E+00  7.53583688E+00
  10   10   10     F    9   --   1.03456873E+02  9.57327609E+00  3.59370845E-01  7.65944441E+00
  11   11   11     F    9   --   1.03408944E+02  9.62769306E+00 -9.05376603E-01  7.65938622E+00
  12   12   12     F    9   --   9.41299212E+01  9.72378792E+00 -7.18108235E-01  7.72779283E+00
  13   13   13     F    9   --   1.03181316E+02  9.73362974E+00  7.10122821E-01  7.65867826E+00
  14   14   14     F    9   --   9.91838849E+01  9.45549693E+00  3.62125595E-01  7.53893440E+00
  15   15   15     F    9   --   9.61486277E+01  9.53885690E+00  4.78135491E-01  7.54760816E+00
  16   16   16     F    9   --   9.94498536E+01  9.48334800E+00  5.40555911E+00  7.53908706E+00
  17   17   17     F    9   --   9.71163552E+01  9.51957936E+00 -5.74949595E+00  7.53772315E+00
  18   18   18     F    9   --   9.73195571E+01  9.43888104E+00 -3.78371850E+00  7.54009722E+00
  19   19   19     F    9   --   9.66849755E+01  9.94410727E+00  9.43558297E-01  7.54986727E+00
  20   20   20     F    9   --   9.52762036E+01  9.46301142E+00 -1.10181028E+00  7.52834403E+00
  21   21   21     F    9   --   9.72322090E+01  9.70607642E+00 -9.34181603E-01  7.53566384E+00
  22   22   22     F    9   --   9.76159547E+01  9.51320683E+00  8.38910982E-01  7.53382258E+00
  23   23   23     F    9   --   9.59961614E+01  9.44936534E+00 -4.08867881E+00  7.52954279E+00
  24   24   24     F    9   --   9.70744114E+01  9.47699183E+00 -6.09674257E-01  7.53118938E+00
  25   25   25     F    9   --   9.53180482E+01  9.45026960E+00 -5.19209540E-01  7.52812904E+00
  26   26   26     F    9   --   9.39736908E+01  9.82329056E+00 -3.01489069E+00  7.72690333E+00
  27   27   27     F    9   --   9.80938582E+01  9.74533144E+00 -5.72911774E-02  7.53029322E+00
  28   28   28     F    9   --   9.71239184E+01  9.67022068E+00 -1.07117155E+00  7.53120873E+00
  29   29   29     F    9   --   9.94608648E+01  9.50047772E+00  1.40016104E+00  7.53900332E+00
  30   30   30     F    9   --   9.73051717E+01  9.54304817E+00 -2.63233226E-01  7.54004679E+00
  31   31   31     F    9   --   9.66822162E+01  9.41686495E+00 -5.16452325E-01  7.54995976E+00
  32   32   32     F    9   --   9.62392823E+01  9.52621852E+00  8.40207561E-02  7.54774020E+00
  33   33   33     F    9   --   9.85963750E+01  9.56079899E+00 -8.01437072E-01  7.53543910E+00
  34   34   34     F    9   --   9.75977727E+01  9.40448829E+00  8.04604193E-02  7.53391548E+00
  35   35   35     F    9   --   9.54776508E+01  9.42794897E+00 -5.87358775E+00  7.53093930E+00
  36   36   36     F    9   --   9.91769747E+01  9.51931631E+00  1.89921929E+00  7.53886916E+00
  37   37   37     F    9   --   9.70754420E+01  9.53571262E+00 -9.68832023E-01  7.53761884E+00
  38   38   38     F    9   --   9.77580695E+01  9.41515452E+00 -7.35221497E-01  7.53545449E+00
  39   39   39     F    9   --   9.80641092E+01  9.55261628E+00  7.38466414E-01  7.53443867E+00
  40   40   40     F    9   --   9.77701213E+01  9.90199923E+00 -4.20604710E+00  7.53559709E+00
  41   41   41     F    9   --   9.54199212E+01  9.40674546E+00 -8.27083861E-01  7.53093143E+00
  42   42   42     F    9   --   9.66893124E+01  9.64007967E+00 -7.95040138E-01  7.53478125E+00
  43   43   43     F    9   --   9.40723246E+01  9.60576584E+00  3.23066321E+00  7.72768002E+00
  44   44   44     F    9   --   9.39376686E+01  9.63172752E+00 -1.80211269E-02  7.72696774E+00
  45   45   45     Mo   42  --   5.41151110E+01  3.76615348E+01  1.70902642E+00  1.07914363E+01
  46   46   46     Mo   42  --   5.41088576E+01  3.71391631E+01  1.26039023E+00  1.07911581E+01
  47   47   47     Mo   42  --   5.41155977E+01  3.70643407E+01  1.74586328E+00  1.07914362E+01
  48   48   48     Mo   42  --   5.41111863E+01  3.73195778E+01  1.83163104E+00  1.07911794E+01
  49   49   49     Mo   42  --   5.41086513E+01  4.39813956E+01  1.19910270E+01  1.07914758E+01
  50   50   50     Mo   42  --   5.41022927E+01  3.71876130E+01  1.37451725E+00  1.07914557E+01
  51   51   51     Hf   72  --   7.06528459E+01  6.45722757E+01  3.65259626E-01  9.21193777E+00
  52   52   52     Hf   72  --   7.06464751E+01  7.37332140E+01  1.25271550E+00  9.21197455E+00
------------------------------------------------------------------------------------------------
  Sum                            4.75353806E+03  7.89382428E+02 -1.51545443E-12  4.16000014E+02
```

critic2 took 4.2 s, reading the grids included, with 16 threads (Intel(R) Xeon(R) Processor @ 2.80GHz).

Then they were found with those settings in the hybrid HSE06.

```
       N       E                     dE             d eps       ncg     rms          rms(c)
DAV:   1    -0.395567698633E+03   -0.39557E+03   -0.78449E+00  1328   0.130E+01    0.149E+02
DAV:   2    -0.395492591582E+03    0.75107E-01   -0.56036E-01  1304   0.474E+00    0.134E+02
DAV:   3    -0.395435012086E+03    0.57579E-01   -0.20178E-01  1424   0.176E+00    0.108E+02
DAV:   4    -0.395436390093E+03   -0.13780E-02   -0.45197E-02  1376   0.798E-01    0.853E+01
DAV:   5    -0.395431378122E+03    0.50120E-02   -0.10197E-02  1112   0.586E-01    0.661E+01
DAV:   6    -0.395430054824E+03    0.13233E-02   -0.47239E-03   736   0.356E-01    0.503E+01
DAV:   7    -0.395429901307E+03    0.15352E-03   -0.22197E-03   608   0.173E-01    0.387E+01
DAV:   8    -0.395429824018E+03    0.77289E-04   -0.64253E-04   512   0.112E-01    0.298E+01
DAV:   9    -0.395429804270E+03    0.19747E-04   -0.30619E-04   512   0.952E-02    0.227E+01
DAV:  10    -0.395429818752E+03   -0.14481E-04   -0.21544E-04   512   0.739E-02    0.177E+01
DAV:  11    -0.395429840905E+03   -0.22154E-04   -0.13689E-04   512   0.601E-02    0.136E+01
DAV:  12    -0.395429860312E+03   -0.19407E-04   -0.87473E-05   512   0.460E-02    0.107E+01
DAV:  13    -0.395429876309E+03   -0.15997E-04   -0.52181E-05   512   0.361E-02    0.831E+00
DAV:  14    -0.395429888515E+03   -0.12206E-04   -0.33049E-05   512   0.269E-02
   1 F= -.39542989E+03 E0= -.39542989E+03  d E =-.435693E-14
```

```
* Integrated atomic properties
# Integrable properties 1 to 4
# Id   cp   ncp   Name  Z   mult     Volume            Pop             Lap          electrons
  1    1    1      F    9   --   9.67904587E+01  9.47843608E+00  3.00832424E+00  7.55018352E+00
  2    2    2      F    9   --   9.81425235E+01  9.52987882E+00  1.32559172E+00  7.54988918E+00
  3    3    3      F    9   --   9.53938877E+01  9.60209382E+00 -8.44303274E+00  7.54380350E+00
  4    4    4      F    9   --   9.54657679E+01  9.42183226E+00  2.45145774E-01  7.54360671E+00
  5    5    5      F    9   --   9.87960924E+01  9.50328637E+00 -2.31903291E+00  7.55106071E+00
  6    6    6      F    9   --   9.82168182E+01  9.39538993E+00 -2.06582683E+00  7.54597539E+00
  7    7    7      F    9   --   1.03227883E+02  9.78861946E+00  9.80402267E+00  7.67031988E+00
  8    8    8      F    9   --   9.61397919E+01  9.77119482E+00 -4.22225610E-01  7.54508530E+00
  9    9    9      F    9   --   9.73623415E+01  9.44421833E+00 -1.64359810E+00  7.55155938E+00
  10   10   10     F    9   --   1.03530297E+02  9.58539102E+00 -4.01917412E-02  7.67115143E+00
  11   11   11     F    9   --   1.03483306E+02  9.63976671E+00 -9.99141598E-01  7.67106394E+00
  12   12   12     F    9   --   9.41667627E+01  9.73083716E+00 -7.51256606E-01  7.73456280E+00
  13   13   13     F    9   --   1.03259988E+02  9.74570381E+00  6.54181709E-01  7.67040727E+00
  14   14   14     F    9   --   9.93465723E+01  9.47111208E+00  3.57487260E-01  7.55455574E+00
  15   15   15     F    9   --   9.63329412E+01  9.55462008E+00  5.63197060E-01  7.56328138E+00
  16   16   16     F    9   --   9.96011123E+01  9.49893006E+00  5.51453899E+00  7.55464252E+00
  17   17   17     F    9   --   9.72781947E+01  9.53540124E+00 -5.73274140E+00  7.55352493E+00
  18   18   18     F    9   --   9.74804531E+01  9.45473649E+00 -3.64824536E+00  7.55590286E+00
  19   19   19     F    9   --   9.68672796E+01  9.95971122E+00  1.02921907E+00  7.56550603E+00
  20   20   20     F    9   --   9.53933999E+01  9.47856884E+00 -1.08620752E+00  7.54381687E+00
  21   21   21     F    9   --   9.73505708E+01  9.72170443E+00 -8.89925991E-01  7.55138675E+00
  22   22   22     F    9   --   9.77279928E+01  9.52870454E+00  8.45939758E-01  7.54934433E+00
  23   23   23     F    9   --   9.61240122E+01  9.46497012E+00 -4.09851539E+00  7.54507105E+00
  24   24   24     F    9   --   9.72032832E+01  9.49276749E+00 -5.58597118E-01  7.54691607E+00
  25   25   25     F    9   --   9.54274094E+01  9.46589373E+00 -4.49974879E-01  7.54372752E+00
  26   26   26     F    9   --   9.40057944E+01  9.83030851E+00 -2.83326719E+00  7.73368004E+00
  27   27   27     F    9   --   9.82232218E+01  9.76094760E+00 -6.59759254E-02  7.54596482E+00
  28   28   28     F    9   --   9.72487454E+01  9.68588293E+00 -9.13018911E-01  7.54689322E+00
  29   29   29     F    9   --   9.96094959E+01  9.51601989E+00  1.50190972E+00  7.55454583E+00
  30   30   30     F    9   --   9.74698179E+01  9.55889076E+00 -2.63616658E-01  7.55587641E+00
  31   31   31     F    9   --   9.68660962E+01  9.43264212E+00 -5.55307541E-01  7.56560278E+00
  32   32   32     F    9   --   9.64198097E+01  9.54194193E+00  1.00222160E-01  7.56338636E+00
  33   33   33     F    9   --   9.87354111E+01  9.57638628E+00 -6.71540147E-01  7.55107791E+00
  34   34   34     F    9   --   9.77067155E+01  9.42000404E+00  6.23836692E-02  7.54942774E+00
  35   35   35     F    9   --   9.55894925E+01  9.44353020E+00 -5.60084222E+00  7.54648443E+00
  36   36   36     F    9   --   9.93372448E+01  9.53490721E+00  1.91292663E+00  7.55445401E+00
  37   37   37     F    9   --   9.72394252E+01  9.55156984E+00 -1.00151941E+00  7.55346897E+00
  38   38   38     F    9   --   9.78905540E+01  9.43088164E+00 -6.95973291E-01  7.55119709E+00
  39   39   39     F    9   --   9.81803399E+01  9.56810519E+00  7.75808475E-01  7.54998569E+00
  40   40   40     F    9   --   9.79003864E+01  9.91756419E+00 -3.98188483E+00  7.55134564E+00
  41   41   41     F    9   --   9.55358217E+01  9.42235487E+00 -7.91847831E-01  7.54651956E+00
  42   42   42     F    9   --   9.68031515E+01  9.65559651E+00 -7.44786668E-01  7.55039818E+00
  43   43   43     F    9   --   9.41099819E+01  9.61285671E+00  3.01885196E+00  7.73444315E+00
  44   44   44     F    9   --   9.39693527E+01  9.63881736E+00 -7.43500467E-03  7.73374038E+00
  45   45   45     Mo   42  --   5.33890178E+01  3.75674237E+01  1.51208250E+00  1.06975709E+01
  46   46   46     Mo   42  --   5.33842201E+01  3.70447274E+01  1.23380194E+00  1.06969878E+01
  47   47   47     Mo   42  --   5.33892189E+01  3.69701957E+01  1.62385625E+00  1.06975729E+01
  48   48   48     Mo   42  --   5.33868438E+01  3.72251551E+01  1.73446089E+00  1.06970152E+01
  49   49   49     Mo   42  --   5.33846721E+01  4.38871303E+01  1.13144054E+01  1.06976835E+01
  50   50   50     Mo   42  --   5.33780453E+01  3.70935737E+01  1.25541797E+00  1.06976335E+01
  51   51   51     Hf   72  --   7.01412434E+01  6.45356471E+01  4.13255239E-01  9.17535014E+00
  52   52   52     Hf   72  --   7.01347969E+01  7.36961006E+01  1.46849832E+00  9.17536315E+00
------------------------------------------------------------------------------------------------
  Sum                            4.75353806E+03  7.89382930E+02 -7.67275132E-12  4.16000014E+02
```

The error bar is the root of the sum of the squares of the two changes in each element's mean. It covers the settings and the choice between these two functionals, and not the choice of how to divide space.

| Element | First run (e) | Lighter settings (e) | HSE06 (e) | ± |
| --- | --- | --- | --- | --- |
| Hf | +2.789 | +2.788 | +2.825 | 0.037 |
| Mo | +3.218 | +3.209 | +3.303 | 0.094 |
| F | -0.566 | -0.564 | -0.579 | 0.015 |

Hirshfeld's rule divides space otherwise. It shares the density at each point among the atoms in proportion to their free, neutral densities, and usually gives smaller charges. Here it was applied to the smooth valence density of the first run.

```
* Integrated atomic properties
# Integrable properties 1 to 4
# Id   cp   ncp   Name  Z   mult     Volume            Pop             Lap          electrons
  1    1    1      F    9   --   7.70530883E+01  9.17889212E+00 -1.51669834E+00  7.17240605E+00
  2    2    2      F    9   --   7.78225347E+01  9.17014033E+00 -1.51624690E+00  7.17091689E+00
  3    3    3      F    9   --   7.60617627E+01  9.14863013E+00 -1.51935732E+00  7.16544899E+00
  4    4    4      F    9   --   7.62269242E+01  9.14501065E+00 -1.52313503E+00  7.16614728E+00
  5    5    5      F    9   --   7.82218724E+01  9.15678401E+00 -1.51996680E+00  7.17154646E+00
  6    6    6      F    9   --   7.80073847E+01  9.21413969E+00 -1.52135183E+00  7.16813923E+00
  7    7    7      F    9   --   7.40825147E+01  9.44679438E+00 -1.70971558E+00  7.21668705E+00
  8    8    8      F    9   --   7.64243115E+01  9.10991422E+00 -1.51816595E+00  7.16602883E+00
  9    9    9      F    9   --   7.74031681E+01  9.09774477E+00 -1.52010204E+00  7.17366016E+00
  10   10   10     F    9   --   7.41632703E+01  9.30891761E+00 -1.70382737E+00  7.21660374E+00
  11   11   11     F    9   --   7.41285167E+01  9.20107517E+00 -1.69503464E+00  7.21661092E+00
  12   12   12     F    9   --   6.42299358E+01  9.21397321E+00 -2.26059386E+00  7.17007336E+00
  13   13   13     F    9   --   7.40916914E+01  9.21170160E+00 -1.69409236E+00  7.21667462E+00
  14   14   14     F    9   --   7.74702798E+01  9.15906247E+00 -1.55302035E+00  7.16919668E+00
  15   15   15     F    9   --   7.42410275E+01  9.15062229E+00 -1.62871690E+00  7.16307261E+00
  16   16   16     F    9   --   7.76009846E+01  9.14246248E+00 -1.55112299E+00  7.16930192E+00
  17   17   17     F    9   --   7.60529219E+01  9.15428421E+00 -1.55767708E+00  7.16854371E+00
  18   18   18     F    9   --   7.60478550E+01  9.10307098E+00 -1.55415148E+00  7.16938312E+00
  19   19   19     F    9   --   7.44227331E+01  9.22243353E+00 -1.63228780E+00  7.16369903E+00
  20   20   20     F    9   --   7.60695665E+01  9.21138274E+00 -1.52291665E+00  7.16551814E+00
  21   21   21     F    9   --   7.74135146E+01  9.14852891E+00 -1.51949373E+00  7.17352541E+00
  22   22   22     F    9   --   7.76133867E+01  9.17644648E+00 -1.51510328E+00  7.17070161E+00
  23   23   23     F    9   --   7.64079803E+01  9.09621972E+00 -1.51685954E+00  7.16602280E+00
  24   24   24     F    9   --   7.73590291E+01  9.13069030E+00 -1.51298056E+00  7.16810565E+00
  25   25   25     F    9   --   7.61901297E+01  9.20390889E+00 -1.52416404E+00  7.16622475E+00
  26   26   26     F    9   --   6.42085651E+01  9.15319560E+00 -2.25466286E+00  7.17003657E+00
  27   27   27     F    9   --   7.80007813E+01  9.12076147E+00 -1.51728963E+00  7.16806323E+00
  28   28   28     F    9   --   7.73675144E+01  9.14122070E+00 -1.51597544E+00  7.16798644E+00
  29   29   29     F    9   --   7.76133554E+01  9.09250749E+00 -1.55139711E+00  7.16923901E+00
  30   30   30     F    9   --   7.60579464E+01  9.16022268E+00 -1.56322352E+00  7.16944220E+00
  31   31   31     F    9   --   7.44282979E+01  9.15590363E+00 -1.62754344E+00  7.16373810E+00
  32   32   32     F    9   --   7.42769880E+01  9.14942978E+00 -1.62828404E+00  7.16312753E+00
  33   33   33     F    9   --   7.81566011E+01  9.18891936E+00 -1.52742638E+00  7.17148360E+00
  34   34   34     F    9   --   7.75901444E+01  9.18354724E+00 -1.51972643E+00  7.17075751E+00
  35   35   35     F    9   --   7.60713761E+01  9.15252061E+00 -1.51772930E+00  7.16702041E+00
  36   36   36     F    9   --   7.74671839E+01  9.09459914E+00 -1.54729705E+00  7.16918028E+00
  37   37   37     F    9   --   7.60444154E+01  9.10871238E+00 -1.55415923E+00  7.16847964E+00
  38   38   38     F    9   --   7.76958256E+01  9.10527371E+00 -1.51282335E+00  7.17188946E+00
  39   39   39     F    9   --   7.78172167E+01  9.14068803E+00 -1.51460050E+00  7.17088430E+00
  40   40   40     F    9   --   7.76993158E+01  9.09652970E+00 -1.51245751E+00  7.17198768E+00
  41   41   41     F    9   --   7.60345649E+01  9.23503383E+00 -1.52396530E+00  7.16706951E+00
  42   42   42     F    9   --   7.70434416E+01  9.16363802E+00 -1.51580938E+00  7.17254022E+00
  43   43   43     F    9   --   6.42095079E+01  9.18506024E+00 -2.25911847E+00  7.17003063E+00
  44   44   44     F    9   --   6.41879866E+01  9.12712759E+00 -2.25263615E+00  7.17004912E+00
  45   45   45     Mo   42  --   1.73289411E+02  4.61867551E+01  9.09186073E+00  1.29673512E+01
  46   46   46     Mo   42  --   1.69601928E+02  3.97778171E+01  9.06487979E+00  1.29624941E+01
  47   47   47     Mo   42  --   1.73292651E+02  5.71071229E+01  9.11339253E+00  1.29673453E+01
  48   48   48     Mo   42  --   1.69646926E+02  4.23142193E+01  9.05628467E+00  1.29624429E+01
  49   49   49     Mo   42  --   1.73251714E+02  3.96092320E+01  9.06831632E+00  1.29674322E+01
  50   50   50     Mo   42  --   1.73196572E+02  3.96415490E+01  9.07795833E+00  1.29674764E+01
  51   51   51     Hf   72  --   2.02261609E+02  7.03133789E+01  8.36327930E+00  1.12940339E+01
  52   52   52     Hf   72  --   2.02219833E+02  7.01949239E+01  8.38693588E+00  1.12941833E+01
------------------------------------------------------------------------------------------------
  Sum                            4.75353806E+03  8.08402720E+02 -5.80632431E-10  4.16000004E+02
```

critic2 took 11.2 s, reading the grids included, with 16 threads (AMD EPYC).

| Element | Valence | Mean N | Hirshfeld charge (e) | Bader charge (e) |
| --- | --- | --- | --- | --- |
| Hf | 12 | 11.294 | +0.706 | +2.789 |
| Mo | 14 | 12.966 | +1.034 | +3.218 |
| F | 7 | 7.173 | -0.173 | -0.566 |

The nominal charges are oxidation states that were assumed with the composition, and not calculated, so they need not be this structure's. Against them the mean Bader charges are Hf +2.79 for +4 (70%), Mo +3.22 for +6 (54%) and F -0.57 for -1 (57%).

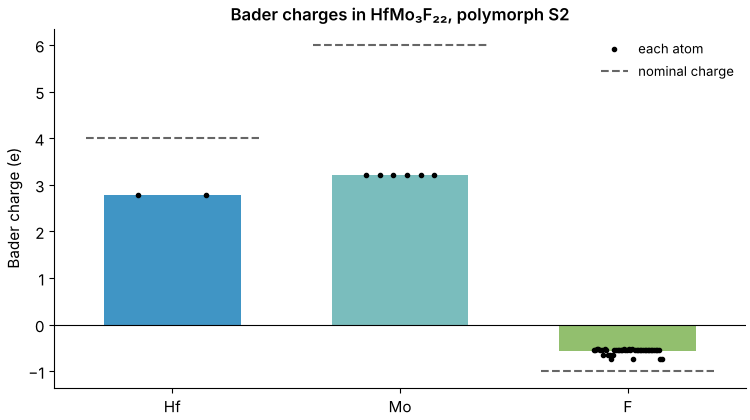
The Bader charge of each atom (dots) and each element's mean (bars), with the assumed nominal charges (dashed).

Neighbours are pairs with no third atom in the sphere that they span, and within 1.2 times either atom's nearest distance, with each distance scaled by the two covalent radii. A contact with under a fifth of the density of the densest one between the same elements is left out, as is one whose line dips twice. Along each pair's straight line the density of all electrons was interpolated, and its least value found. That lies close to the bond critical point of an unbent bond. It is low where closed shells touch, and higher where electrons are shared. Its place divides the distance into two radii.

| Pair | Distance (Å) | In the cell | Least density (e/Å³) | First radius (Å) | Second radius (Å) |
| --- | --- | --- | --- | --- | --- |
| Mo1–F25 | 1.827 | 1 | 1.188 | 0.97 | 0.86 |
| Mo3–F4 | 1.827 | 1 | 1.188 | 0.97 | 0.86 |
| Mo2–F23 | 1.828 | 1 | 1.185 | 0.97 | 0.86 |
| Mo2–F20 | 1.828 | 1 | 1.187 | 0.97 | 0.86 |
| Mo4–F8 | 1.828 | 1 | 1.185 | 0.97 | 0.86 |
| Mo4–F3 | 1.828 | 1 | 1.187 | 0.97 | 0.86 |
| Mo5–F35 | 1.828 | 1 | 1.186 | 0.97 | 0.86 |
| Mo6–F41 | 1.828 | 1 | 1.187 | 0.97 | 0.86 |
| Mo2–F24 | 1.829 | 1 | 1.184 | 0.97 | 0.86 |
| Mo2–F6 | 1.829 | 1 | 1.183 | 0.97 | 0.86 |
| Mo4–F27 | 1.829 | 1 | 1.183 | 0.97 | 0.86 |
| Mo4–F28 | 1.829 | 1 | 1.184 | 0.97 | 0.86 |
| Mo1–F22 | 1.830 | 1 | 1.179 | 0.97 | 0.86 |
| Mo3–F34 | 1.830 | 1 | 1.180 | 0.97 | 0.86 |
| Mo5–F39 | 1.830 | 1 | 1.179 | 0.97 | 0.86 |
| Mo6–F2 | 1.830 | 1 | 1.179 | 0.97 | 0.86 |
| Mo1–F5 | 1.831 | 1 | 1.176 | 0.97 | 0.86 |
| Mo3–F33 | 1.831 | 1 | 1.176 | 0.97 | 0.86 |
| Mo5–F1 | 1.831 | 1 | 1.176 | 0.97 | 0.86 |
| Mo5–F40 | 1.831 | 1 | 1.177 | 0.97 | 0.86 |
| Mo6–F38 | 1.831 | 1 | 1.177 | 0.97 | 0.86 |
| Mo6–F42 | 1.831 | 1 | 1.176 | 0.97 | 0.86 |
| Mo1–F16 | 1.832 | 1 | 1.174 | 0.97 | 0.86 |
| Mo1–F18 | 1.832 | 1 | 1.172 | 0.97 | 0.86 |
| Mo1–F21 | 1.832 | 1 | 1.173 | 0.97 | 0.86 |
| Mo3–F9 | 1.832 | 1 | 1.172 | 0.97 | 0.86 |
| Mo3–F30 | 1.832 | 1 | 1.172 | 0.97 | 0.86 |
| Mo3–F29 | 1.832 | 1 | 1.174 | 0.97 | 0.86 |
| Mo5–F36 | 1.832 | 1 | 1.174 | 0.97 | 0.86 |
| Mo5–F17 | 1.832 | 1 | 1.173 | 0.97 | 0.86 |
| Mo6–F37 | 1.832 | 1 | 1.173 | 0.97 | 0.86 |
| Mo6–F14 | 1.832 | 1 | 1.174 | 0.97 | 0.86 |
| Mo2–F15 | 1.837 | 1 | 1.156 | 0.97 | 0.86 |
| Mo2–F19 | 1.837 | 1 | 1.155 | 0.97 | 0.86 |
| Mo4–F31 | 1.837 | 1 | 1.154 | 0.97 | 0.86 |
| Mo4–F32 | 1.837 | 1 | 1.156 | 0.97 | 0.86 |
| Hf1–F11 | 1.884 | 1 | 1.026 | 1.00 | 0.89 |
| Hf1–F13 | 1.884 | 1 | 1.026 | 1.00 | 0.89 |
| Hf2–F10 | 1.884 | 1 | 1.027 | 1.00 | 0.89 |
| Hf2–F7 | 1.884 | 1 | 1.027 | 1.00 | 0.89 |
| Hf1–F43 | 2.020 | 1 | 0.708 | 1.07 | 0.95 |
| Hf2–F12 | 2.020 | 1 | 0.708 | 1.07 | 0.95 |
| Hf1–F26 | 2.021 | 1 | 0.707 | 1.07 | 0.95 |
| Hf2–F44 | 2.021 | 1 | 0.708 | 1.07 | 0.95 |
| Hf1–F12 | 2.186 | 1 | 0.458 | 1.16 | 1.03 |
| Hf1–F44 | 2.186 | 1 | 0.458 | 1.16 | 1.03 |
| Hf2–F26 | 2.186 | 1 | 0.458 | 1.16 | 1.03 |
| Hf2–F43 | 2.186 | 1 | 0.458 | 1.16 | 1.03 |

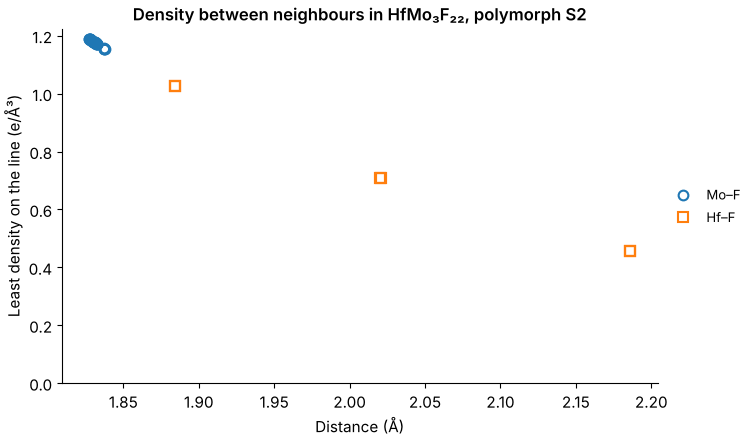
The least electron density on the straight line between each pair of neighbours, against their distance.

This is the density in e/Å³ along the densest contact of each pair of elements, against the share of the way from the first atom to the second.

| Share | Mo–F, 1.83 Å | Hf–F, 1.88 Å |
| --- | --- | --- |
| 0.15 | 58.4 | 116 |
| 0.20 | 15.4 | 35.5 |
| 0.25 | 8.24 | 14 |
| 0.30 | 5.71 | 7.23 |
| 0.35 | 3.75 | 4.06 |
| 0.40 | 2.38 | 2.35 |
| 0.45 | 1.59 | 1.47 |
| 0.50 | 1.24 | 1.09 |
| 0.55 | 1.21 | 1.05 |
| 0.60 | 1.47 | 1.28 |
| 0.65 | 2.04 | 1.81 |
| 0.70 | 3.03 | 2.76 |
| 0.75 | 4.65 | 4.33 |
| 0.80 | 7.1 | 6.79 |
| 0.85 | 10.3 | 10.1 |

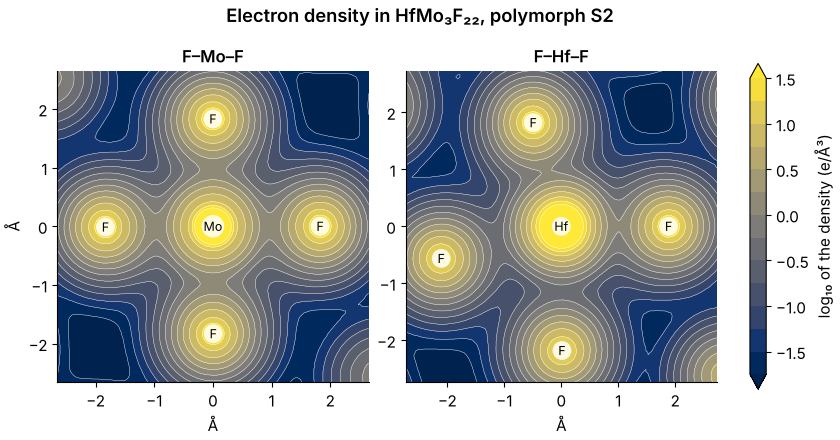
The density of all electrons in planes through F–Mo–F and F–Hf–F, with contours a quarter of a decade apart. Atoms within 0.35 Å of a plane are labelled.

The electron localisation function, ELF, is near 1 where electrons pair, 0.5 in a uniform gas, and near 0 between closed shells. It was found from the smooth valence orbitals on a grid of 30×80×80 points, so it is only qualitative near a nucleus, and means nothing inside the cores. These are its values along the same lines.

| Share | Mo–F | Hf–F |
| --- | --- | --- |
| 0.25 | 0.82 | 0.85 |
| 0.30 | 0.82 | 0.84 |
| 0.35 | 0.75 | 0.77 |
| 0.40 | 0.58 | 0.56 |
| 0.45 | 0.37 | 0.32 |
| 0.50 | 0.25 | 0.20 |
| 0.55 | 0.30 | 0.27 |
| 0.60 | 0.50 | 0.49 |
| 0.65 | 0.70 | 0.70 |
| 0.70 | 0.79 | 0.80 |
| 0.75 | 0.79 | 0.80 |

| Pair | Mean ELF where the density is least |
| --- | --- |
| Mo–F | 0.26 |
| Hf–F | 0.17 |

Its maxima above 0.6 that lie over 0.45 Å from every nucleus mark bonding pairs, lone pairs, or the closed outer shell of an anion or a cation. One this close to a heavy atom can lie inside its core. In a void with almost no density the function is unreliable. Those over 0.5 Å beyond the nearest atom's covalent radius aren't listed. This is the highest beside each site.

| Nearest site | ELF | Fractional position | Distance (Å) | Next nearest | Its distance (Å) |
| --- | --- | --- | --- | --- | --- |
| Hf2 | 0.89 | 0.900 0.938 0.075 | 0.58 | F12 | 1.68 |
| Hf1 | 0.89 | 0.233 0.088 0.938 | 0.57 | F43 | 1.66 |
| F7 | 0.86 | 0.033 0.750 0.950 | 0.54 | F35 | 2.19 |
| F13 | 0.86 | 0.100 0.275 0.050 | 0.53 | F41 | 2.22 |
| F10 | 0.86 | 0.633 0.950 0.225 | 0.56 | F4 | 2.19 |
| F11 | 0.86 | 0.533 0.100 0.800 | 0.54 | F25 | 2.30 |
| F12 | 0.86 | 0.167 0.062 0.150 | 0.53 | Hf2 | 2.36 |
| F26 | 0.85 | 0.700 0.150 0.100 | 0.55 | F37 | 2.40 |
| F27 | 0.85 | 0.467 0.500 0.088 | 0.53 | Mo4 | 2.29 |
| F3 | 0.85 | 0.933 0.600 0.062 | 0.53 | Mo4 | 2.35 |
| F44 | 0.85 | 0.433 0.875 0.912 | 0.56 | F17 | 2.40 |
| F6 | 0.85 | 0.667 0.525 0.925 | 0.55 | Mo2 | 2.30 |
| F38 | 0.85 | 0.600 0.412 0.462 | 0.54 | Mo6 | 2.31 |
| F43 | 0.85 | 0.933 0.975 0.862 | 0.56 | F18 | 2.39 |
| F33 | 0.85 | 0.100 0.150 0.600 | 0.54 | Mo3 | 2.30 |
| F28 | 0.85 | 0.167 0.675 0.338 | 0.54 | Mo4 | 2.33 |
| F42 | 0.85 | 0.600 0.600 0.375 | 0.53 | Mo6 | 2.31 |
| F20 | 0.85 | 0.200 0.425 0.950 | 0.52 | Mo2 | 2.34 |
| F35 | 0.85 | 0.133 0.562 0.862 | 0.54 | Mo5 | 2.36 |
| F40 | 0.85 | 0.500 0.612 0.538 | 0.53 | Mo5 | 2.33 |
| F9 | 0.85 | 0.133 0.338 0.512 | 0.55 | Mo3 | 2.34 |
| F21 | 0.85 | 0.000 0.688 0.500 | 0.53 | Mo1 | 2.33 |
| F5 | 0.85 | 0.000 0.875 0.400 | 0.53 | Mo1 | 2.31 |
| F4 | 0.85 | 0.500 0.962 0.400 | 0.53 | Mo3 | 2.33 |
| F23 | 0.85 | 0.433 0.250 0.738 | 0.53 | Mo2 | 2.35 |
| F39 | 0.85 | 0.933 0.550 0.600 | 0.54 | Mo5 | 2.30 |
| F29 | 0.85 | 0.967 0.062 0.312 | 0.54 | Mo3 | 2.33 |
| F22 | 0.85 | 0.433 0.788 0.462 | 0.55 | Mo1 | 2.37 |
| F34 | 0.85 | 0.700 0.238 0.550 | 0.54 | Mo3 | 2.36 |
| F24 | 0.85 | 0.933 0.350 0.675 | 0.52 | Mo2 | 2.24 |
| F41 | 0.85 | 0.933 0.450 0.138 | 0.53 | Mo6 | 2.27 |
| F25 | 0.85 | 0.633 0.062 0.612 | 0.52 | Mo1 | 2.33 |
| F16 | 0.85 | 0.200 0.950 0.688 | 0.53 | Mo1 | 2.35 |
| F36 | 0.85 | 0.700 0.700 0.812 | 0.54 | Mo5 | 2.35 |
| F1 | 0.85 | 0.500 0.412 0.638 | 0.54 | Mo5 | 2.35 |
| F2 | 0.85 | 0.200 0.512 0.412 | 0.54 | Mo6 | 2.36 |
| F8 | 0.85 | 0.700 0.738 0.275 | 0.54 | Mo4 | 2.28 |
| F30 | 0.85 | 0.533 0.162 0.275 | 0.54 | Mo3 | 2.35 |
| F37 | 0.85 | 0.033 0.238 0.250 | 0.54 | Mo6 | 2.36 |
| F18 | 0.85 | 0.700 0.850 0.738 | 0.54 | Mo1 | 2.28 |
| F14 | 0.85 | 0.500 0.325 0.175 | 0.53 | Mo6 | 2.25 |
| F17 | 0.85 | 0.100 0.788 0.762 | 0.55 | Mo5 | 2.36 |
| F15 | 0.85 | 0.000 0.150 0.812 | 0.54 | Mo2 | 2.33 |
| F32 | 0.85 | 0.133 0.875 0.200 | 0.53 | Mo4 | 2.33 |
| F31 | 0.85 | 0.533 0.725 0.012 | 0.53 | Mo4 | 2.36 |
| F19 | 0.85 | 0.633 0.338 0.012 | 0.55 | Mo2 | 2.29 |
| Mo2 | 0.83 | 0.833 0.350 0.888 | 0.51 | F19 | 1.50 |
| Mo4 | 0.83 | 0.300 0.688 0.125 | 0.51 | F31 | 1.47 |
| Mo3 | 0.83 | 0.367 0.125 0.400 | 0.51 | F30 | 1.48 |
| Mo6 | 0.83 | 0.867 0.400 0.262 | 0.53 | F41 | 1.44 |
| Mo5 | 0.83 | 0.300 0.562 0.675 | 0.52 | F1 | 1.51 |
| Mo1 | 0.83 | 0.900 0.900 0.562 | 0.53 | F5 | 1.48 |

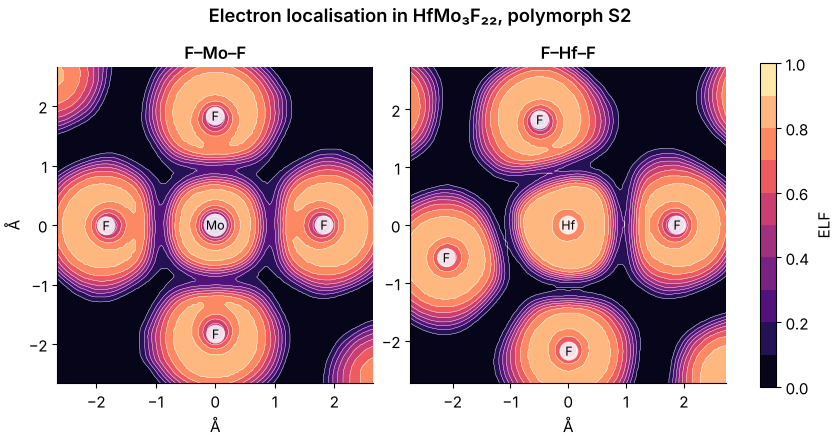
The electron localisation function of the valence electrons in planes through F–Mo–F and F–Hf–F. Atoms within 0.35 Å of a plane are labelled, and values inside their cores mean nothing. Any specks or ragged edges where the density is low are numerical noise.

VASP averages an electron's electrostatic energy in the smooth density over a small sphere round each nucleus. Between atoms of one element, a lower energy tends to bind the core electrons more tightly. It isn't a core level, which also feels exchange and correlation, and the true shape of the atom's own shells inside its sphere. So calculated core levels can split by more or less. These are VASP's values in eV, with the atoms in order of atomic number.

```
 average (electrostatic) potential at core
       1-121.7487       2-121.7689       3-121.8018       4-121.7619       5-121.7365
       6-121.8207       7-120.4591       8-121.7998       9-121.7208      10-120.4586
      11-120.4593      12-121.5317      13-120.4607      14-121.7507      15-121.8144
      16-121.7341      17-121.7637      18-121.7437      19-121.8111      20-121.8004
      21-121.7222      22-121.7551      23-121.8001      24-121.8230      25-121.7605
      26-121.5352      27-121.8229      28-121.8252      29-121.7355      30-121.7436
      31-121.8107      32-121.8127      33-121.7379      34-121.7547      35-121.7695
      36-121.7492      37-121.7663      38-121.7438      39-121.7693      40-121.7424
      41-121.7685      42-121.7461      43-121.5323      44-121.5346      45-116.2992
      46-116.3696      47-116.2991      48-116.3700      49-116.3127      50-116.3127
      51 -97.5186      52 -97.5176
```

| Site | Energy at the core (eV) | Below the element's mean (eV) | Madelung potential of the Bader charges (V) | Of the nominal charges (V) |
| --- | --- | --- | --- | --- |
| Hf1 | -97.519 | 0.00 | -23.92 | -35.24 |
| Hf2 | -97.518 | 0.00 | -23.92 | -35.24 |
| Mo1 | -116.299 | -0.03 | -28.90 | -53.46 |
| Mo2 | -116.370 | +0.04 | -28.85 | -53.56 |
| Mo3 | -116.299 | -0.03 | -28.90 | -53.46 |
| Mo4 | -116.370 | +0.04 | -28.84 | -53.56 |
| Mo5 | -116.313 | -0.01 | -28.86 | -53.40 |
| Mo6 | -116.313 | -0.01 | -28.86 | -53.40 |
| F1 | -121.749 | +0.12 | +7.87 | +15.00 |
| F2 | -121.769 | +0.14 | +7.85 | +15.05 |
| F3 | -121.802 | +0.17 | +7.77 | +14.80 |
| F4 | -121.762 | +0.13 | +7.75 | +14.98 |
| F5 | -121.737 | +0.11 | +7.80 | +14.89 |
| F6 | -121.821 | +0.19 | +7.83 | +14.87 |
| F7 | -120.459 | -1.17 | +8.13 | +11.09 |
| F8 | -121.800 | +0.17 | +7.81 | +14.91 |
| F9 | -121.721 | +0.09 | +7.88 | +15.07 |
| F10 | -120.459 | -1.17 | +8.14 | +11.11 |
| F11 | -120.459 | -1.17 | +8.14 | +11.12 |
| F12 | -121.532 | -0.10 | +11.28 | +14.99 |
| F13 | -120.461 | -1.17 | +8.13 | +11.09 |
| F14 | -121.751 | +0.12 | +7.93 | +15.08 |
| F15 | -121.814 | +0.18 | +8.22 | +15.18 |
| F16 | -121.734 | +0.10 | +7.90 | +15.06 |
| F17 | -121.764 | +0.13 | +8.05 | +15.41 |
| F18 | -121.744 | +0.11 | +8.04 | +15.37 |
| F19 | -121.811 | +0.18 | +8.22 | +15.13 |
| F20 | -121.800 | +0.17 | +7.77 | +14.80 |
| F21 | -121.722 | +0.09 | +7.88 | +15.06 |
| F22 | -121.755 | +0.13 | +7.79 | +14.92 |
| F23 | -121.800 | +0.17 | +7.81 | +14.91 |
| F24 | -121.823 | +0.19 | +7.84 | +14.94 |
| F25 | -121.760 | +0.13 | +7.75 | +14.98 |
| F26 | -121.535 | -0.09 | +11.28 | +15.00 |
| F27 | -121.823 | +0.19 | +7.83 | +14.88 |
| F28 | -121.825 | +0.20 | +7.84 | +14.93 |
| F29 | -121.736 | +0.11 | +7.90 | +15.06 |
| F30 | -121.744 | +0.11 | +8.04 | +15.38 |
| F31 | -121.811 | +0.18 | +8.22 | +15.13 |
| F32 | -121.813 | +0.18 | +8.22 | +15.18 |
| F33 | -121.738 | +0.11 | +7.80 | +14.90 |
| F34 | -121.755 | +0.12 | +7.79 | +14.93 |
| F35 | -121.769 | +0.14 | +7.80 | +14.98 |
| F36 | -121.749 | +0.12 | +7.92 | +15.08 |
| F37 | -121.766 | +0.14 | +8.06 | +15.42 |
| F38 | -121.744 | +0.11 | +7.87 | +15.08 |
| F39 | -121.769 | +0.14 | +7.85 | +15.05 |
| F40 | -121.742 | +0.11 | +7.87 | +15.09 |
| F41 | -121.769 | +0.14 | +7.80 | +14.98 |
| F42 | -121.746 | +0.12 | +7.87 | +15.00 |
| F43 | -121.532 | -0.10 | +11.28 | +14.99 |
| F44 | -121.535 | -0.10 | +11.28 | +14.99 |

The Madelung potentials are Ewald sums over point charges at the other nuclei. A higher one binds electrons more tightly, but it leaves out the atom's own charge and the shapes of its neighbours, so it need not follow small shifts. Their energy, E = ½ Σ qV, is -8.63 eV per atom with the Bader charges and -27.43 with the nominal ones.
